# Local structure and the atoms' vibrations: Dy3Au4F13, polymorph S1

The nominal charges in Dy3Au4F13 are Dy +3, Au +1 and F -1.

The phonons here are calculated in the learned interatomic potential that was used for the structure search.

Total scattering and X-ray absorption fine structure see distances between atoms, blurred by vibration. Neighbours tend to move together, so the blur is less than their separate motions would give. For two atoms joined by the unit vector d, the mean square relative displacement is σ² = d·U₁·d + d·U₂·d − 2⟨(d·u₁)(d·u₂)⟩, where U is an atom's own mean square displacement and the last term is summed over all the phonons with their phases.

## Polymorph S1

The phonons are the learned potential's, from a supercell of 3000 atoms and a mesh of 14×10×4 wave vectors. Distances are those of its static structure, with no thermal expansion.

### Near contacts

Each row is a set of contacts that symmetry makes equal, in the first shell of its two elements. Two elements are listed if their shortest distance is within 1.25 times the larger of their nearest-neighbour distances. A shell ends at the widest gap in their distances that begins within 1.35 times the shortest. σ² is in Å². The last column is the share of the two atoms' separate motion at 300 K that their moving together removes.

| Pair | Length (Å) | In the primitive cell | σ² at 20 K | σ² at 100 K | σ² at 200 K | σ² at 300 K | σ² at 450 K | σ² at 600 K | Correlation |
| --- | --- | --- | --- | --- | --- | --- | --- | --- | --- |
| Dy–F | 2.187 | 2 | 0.0025 | 0.0026 | 0.0031 | 0.0039 | 0.0052 | 0.0067 | 60% |
| Dy–F | 2.187 | 2 | 0.0025 | 0.0026 | 0.0031 | 0.0039 | 0.0052 | 0.0067 | 60% |
| Dy–F | 2.204 | 2 | 0.0026 | 0.0027 | 0.0033 | 0.0041 | 0.0055 | 0.0071 | 59% |
| Dy–F | 2.204 | 2 | 0.0026 | 0.0027 | 0.0033 | 0.0041 | 0.0055 | 0.0071 | 59% |
| Dy–F | 2.254 | 2 | 0.0027 | 0.0029 | 0.0035 | 0.0044 | 0.0061 | 0.0078 | 49% |
| Dy–F | 2.254 | 2 | 0.0027 | 0.0029 | 0.0035 | 0.0044 | 0.0061 | 0.0078 | 49% |
| Dy–F | 2.280 | 2 | 0.0029 | 0.0031 | 0.0039 | 0.0049 | 0.0068 | 0.0088 | 46% |
| Dy–F | 2.280 | 2 | 0.0029 | 0.0031 | 0.0039 | 0.0049 | 0.0068 | 0.0088 | 46% |
| Dy–F | 2.283 | 2 | 0.0028 | 0.0030 | 0.0038 | 0.0048 | 0.0066 | 0.0085 | 50% |
| Dy–F | 2.284 | 2 | 0.0028 | 0.0030 | 0.0038 | 0.0048 | 0.0066 | 0.0085 | 50% |
| Dy–F | 2.285 | 2 | 0.0032 | 0.0034 | 0.0043 | 0.0056 | 0.0078 | 0.0101 | 52% |
| Dy–F | 2.285 | 2 | 0.0032 | 0.0034 | 0.0043 | 0.0056 | 0.0078 | 0.0101 | 52% |
| Dy–F | 2.300 | 1 | 0.0032 | 0.0035 | 0.0046 | 0.0060 | 0.0084 | 0.0109 | 42% |
| Dy–F | 2.300 | 1 | 0.0032 | 0.0035 | 0.0046 | 0.0060 | 0.0084 | 0.0109 | 42% |
| Dy–F | 2.313 | 2 | 0.0031 | 0.0034 | 0.0043 | 0.0056 | 0.0079 | 0.0102 | 48% |
| Dy–F | 2.313 | 2 | 0.0031 | 0.0034 | 0.0043 | 0.0056 | 0.0079 | 0.0102 | 47% |
| Dy–F | 2.320 | 2 | 0.0033 | 0.0035 | 0.0046 | 0.0060 | 0.0083 | 0.0108 | 50% |
| Dy–F | 2.320 | 2 | 0.0033 | 0.0035 | 0.0046 | 0.0060 | 0.0083 | 0.0108 | 50% |
| Dy–F | 2.335 | 1 | 0.0036 | 0.0041 | 0.0055 | 0.0074 | 0.0105 | 0.0137 | 42% |
| Dy–F | 2.335 | 1 | 0.0036 | 0.0041 | 0.0055 | 0.0074 | 0.0105 | 0.0137 | 42% |
| Dy–F | 2.341 | 1 | 0.0031 | 0.0037 | 0.0052 | 0.0071 | 0.0100 | 0.0131 | 51% |
| Dy–F | 2.341 | 1 | 0.0031 | 0.0037 | 0.0052 | 0.0071 | 0.0100 | 0.0131 | 50% |
| Dy–F | 2.353 | 1 | 0.0035 | 0.0039 | 0.0053 | 0.0071 | 0.0101 | 0.0131 | 36% |
| Dy–F | 2.353 | 1 | 0.0035 | 0.0039 | 0.0053 | 0.0071 | 0.0101 | 0.0131 | 36% |
| Dy–F | 2.367 | 1 | 0.0040 | 0.0046 | 0.0065 | 0.0089 | 0.0127 | 0.0166 | 38% |
| Dy–F | 2.367 | 1 | 0.0040 | 0.0046 | 0.0065 | 0.0089 | 0.0127 | 0.0166 | 38% |
| Dy–F | 2.373 | 1 | 0.0039 | 0.0046 | 0.0064 | 0.0087 | 0.0124 | 0.0162 | 35% |
| Dy–F | 2.373 | 1 | 0.0039 | 0.0046 | 0.0064 | 0.0087 | 0.0124 | 0.0162 | 35% |
| Dy–F | 2.386 | 1 | 0.0040 | 0.0047 | 0.0066 | 0.0091 | 0.0129 | 0.0170 | 34% |
| Dy–F | 2.386 | 1 | 0.0040 | 0.0047 | 0.0066 | 0.0090 | 0.0129 | 0.0170 | 34% |
| Dy–F | 2.421 | 1 | 0.0043 | 0.0051 | 0.0074 | 0.0102 | 0.0147 | 0.0193 | 25% |
| Dy–F | 2.421 | 1 | 0.0043 | 0.0051 | 0.0074 | 0.0102 | 0.0147 | 0.0193 | 25% |
| Dy–F | 2.429 | 2 | 0.0038 | 0.0046 | 0.0066 | 0.0090 | 0.0129 | 0.0169 | 39% |
| Dy–F | 2.429 | 2 | 0.0038 | 0.0046 | 0.0066 | 0.0090 | 0.0129 | 0.0169 | 39% |
| Dy–F | 2.462 | 1 | 0.0047 | 0.0059 | 0.0091 | 0.0127 | 0.0184 | 0.0242 | 16% |
| Dy–F | 2.462 | 1 | 0.0047 | 0.0059 | 0.0091 | 0.0127 | 0.0184 | 0.0242 | 16% |
| Au–F | 1.900 | 1 | 0.0016 | 0.0016 | 0.0017 | 0.0018 | 0.0022 | 0.0026 | 88% |
| Au–F | 1.900 | 1 | 0.0016 | 0.0016 | 0.0017 | 0.0018 | 0.0022 | 0.0026 | 88% |
| Au–F | 1.928 | 1 | 0.0016 | 0.0017 | 0.0017 | 0.0019 | 0.0023 | 0.0028 | 87% |
| Au–F | 1.928 | 1 | 0.0016 | 0.0017 | 0.0017 | 0.0019 | 0.0023 | 0.0028 | 87% |
| Au–F | 1.942 | 2 | 0.0018 | 0.0018 | 0.0019 | 0.0021 | 0.0026 | 0.0032 | 85% |
| Au–F | 1.942 | 2 | 0.0018 | 0.0018 | 0.0019 | 0.0021 | 0.0026 | 0.0032 | 85% |
| Au–F | 2.299 | 1 | 0.0039 | 0.0045 | 0.0063 | 0.0085 | 0.0122 | 0.0160 | 44% |
| Au–F | 2.299 | 1 | 0.0039 | 0.0045 | 0.0063 | 0.0085 | 0.0122 | 0.0160 | 44% |

Where a shell is narrow, a measurement sees its thermal σ² and the static variance of its lengths added together. By kind, and split at any gap of over 0.2 Å, these are:

| Pair | Contacts in the primitive cell | Mean length (Å) | Static variance (Å²) | Thermal σ² at 20 K (Å²) | At 300 K | Range of lengths (Å) | Range of σ² at 300 K |
| --- | --- | --- | --- | --- | --- | --- | --- |
| Dy–F | 54 | 2.313 | 0.0053 | 0.0033 | 0.0064 | 2.187 to 2.462 | 0.0039 to 0.0127 |
| Au–F from 1.90 Å | 8 | 1.928 | 0.0003 | 0.0017 | 0.0020 | 1.900 to 1.942 | 0.0018 to 0.0021 |
| Au–F from 2.30 Å | 2 | 2.299 | 0.0000 | 0.0039 | 0.0085 | 2.299 to 2.299 | 0.0085 to 0.0085 |

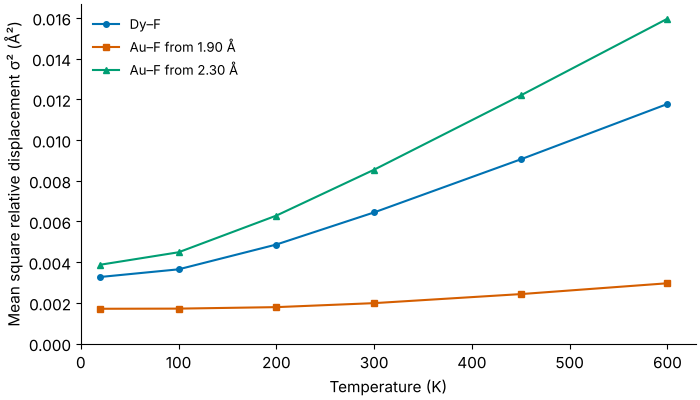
The mean σ² of each kind of near contact in S1. A stiff bond has a small value that rises slowly.

### Pair distribution

Every pair within 13.5 Å adds a Gaussian of variance σ² at its distance. With ρᵢⱼ(r) the pairs of two elements per Å and per atom, each counted from both of its atoms, ρ the atoms per Å³ and w an element's weight, G(r) = Σ wᵢ·wⱼ·ρᵢⱼ(r)/(⟨w⟩²·r) − 4πr·ρ. Here ρ = 1/13.607. For X-rays w is taken as the atomic number, and for neutrons it is the natural element's scattering length in pymatgen's table. At 300 K, in 1/Å²:

| r (Å) | X-rays | neutrons |
| --- | --- | --- |
| 1.20 | −1.11 | −1.11 |
| 1.30 | −1.20 | −1.20 |
| 1.40 | −1.29 | −1.29 |
| 1.50 | −1.39 | −1.39 |
| 1.60 | −1.48 | −1.48 |
| 1.70 | −1.57 | −1.57 |
| 1.80 | −1.63 | −1.63 |
| 1.90 | −0.69 | −0.68 |
| 2.00 | −1.46 | −1.44 |
| 2.10 | −1.60 | −1.06 |
| 2.20 | −0.16 | 2.85 |
| 2.30 | 0.68 | 5.19 |
| 2.40 | −0.49 | 2.64 |
| 2.50 | −1.28 | 0.84 |
| 2.60 | 1.00 | 0.58 |
| 2.70 | 6.13 | 1.39 |
| 2.80 | 4.19 | 0.89 |
| 2.90 | −0.51 | −0.72 |
| 3.00 | −2.02 | −1.78 |
| 3.10 | −2.17 | −2.23 |
| 3.20 | −2.06 | −2.30 |
| 3.30 | −1.87 | −2.01 |
| 3.40 | −1.80 | −1.54 |
| 3.50 | −1.85 | −1.22 |
| 3.60 | −1.03 | −0.19 |
| 3.70 | −0.96 | −0.31 |
| 3.80 | 0.65 | 0.44 |
| 3.90 | 0.75 | −0.06 |
| 4.00 | 0.40 | 0.05 |
| 4.10 | 1.85 | 1.81 |
| 4.20 | 5.37 | 5.40 |
| 4.30 | 7.55 | 7.07 |
| 4.40 | 3.96 | 3.16 |
| 4.50 | 1.00 | 0.39 |
| 4.60 | 0.07 | −0.11 |
| 4.70 | −0.34 | 0.12 |
| 4.80 | −1.15 | −0.57 |
| 4.90 | −1.69 | −1.20 |
| 5.00 | −1.59 | −1.13 |
| 5.10 | −1.55 | −1.15 |
| 5.20 | −1.51 | −1.27 |
| 5.30 | −1.09 | −1.53 |
| 5.40 | −0.58 | −1.69 |
| 5.50 | −0.50 | −1.39 |
| 5.60 | −1.02 | −1.14 |
| 5.70 | −0.66 | −0.17 |
| 5.80 | 0.60 | 1.50 |
| 5.90 | 1.10 | 2.31 |
| 6.00 | 0.12 | 1.45 |
| 6.10 | −1.07 | 0.22 |
| 6.20 | −1.21 | 0.02 |
| 6.30 | −0.77 | −0.01 |
| 6.40 | −0.20 | −0.23 |
| 6.50 | 0.04 | −0.27 |
| 6.60 | 1.20 | 0.79 |
| 6.70 | 2.37 | 1.72 |
| 6.80 | 0.85 | 0.26 |
| 6.90 | −0.88 | −0.93 |
| 7.00 | −1.24 | −0.73 |
| 7.10 | −1.38 | −0.77 |
| 7.20 | −1.04 | −1.07 |
| 7.30 | −0.31 | −0.89 |
| 7.40 | 0.27 | −0.44 |
| 7.50 | 1.02 | 0.13 |
| 7.60 | 2.38 | 1.11 |
| 7.70 | 2.40 | 0.89 |
| 7.80 | 2.24 | 1.55 |
| 7.90 | 3.01 | 3.81 |
| 8.00 | 1.65 | 3.19 |

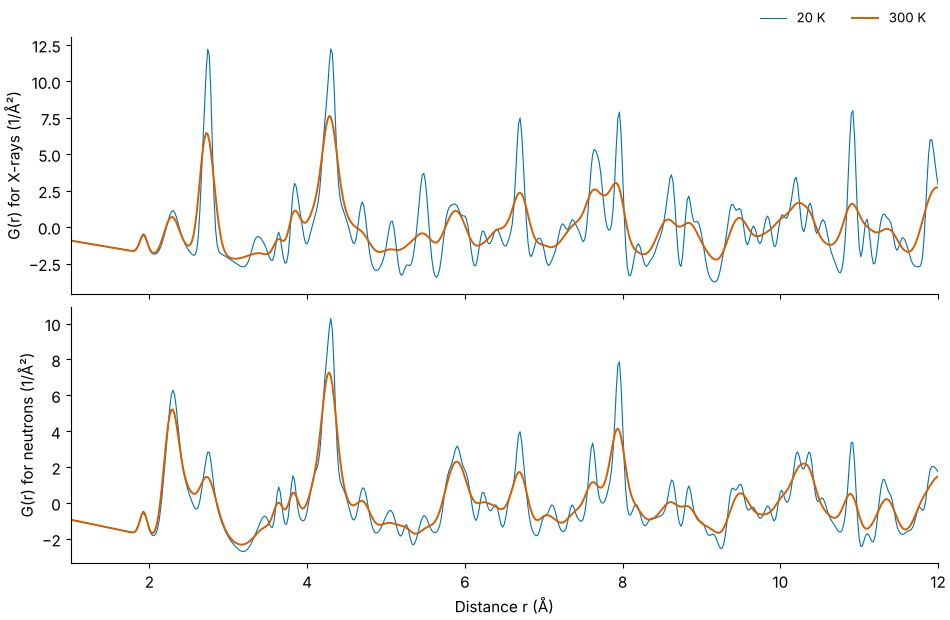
The reduced pair distribution function of S1 at 20 and 300 K, weighted for X-rays and for neutrons. The peaks' widths come from harmonic vibration alone, with no instrument's blur.

### Kinetic energies and isotopes

An atom's kinetic energy K is half of its share of every mode's energy, and its mean force constant is its mass times its mean square angular frequency. K exceeds the classical 3kT/2 by an amount that, when hot, goes as the force constant over the mass, so among one element's sites the stiffest draws the heavy isotopes most. Modes too soft to count elsewhere are given their classical energy here. For a nominal isotope one unit heavier than the element's mean mass m, whether or not it has one, ln β = (K/kT − 3/2)/(m + 1), to first order in the mass. For the first site below at 300 K that is (47.098/25.852 − 1.5)/(19.00 + 1) = 16.09×10⁻³. Between two phases at equilibrium the difference of their 1000 ln β is the vibrational part of the fractionation, per thousand. In the heaviest elements the nucleus's size matters more.

| Element | Atoms | Nearest neighbour (Å) | K at 20 K (meV) | K at 300 K | K at 600 K | Force constant (N/m) | 1000 ln β at 300 K | At 600 K |
| --- | --- | --- | --- | --- | --- | --- | --- | --- |
| F | 2 | 2.280 | 30.347 | 47.098 | 81.895 | 133 | 16.09 | 4.20 |
| F | 2 | 2.280 | 30.347 | 47.098 | 81.895 | 133 | 16.09 | 4.20 |
| F | 2 | 2.187 | 28.756 | 46.587 | 81.641 | 125 | 15.10 | 3.95 |
| F | 2 | 2.187 | 28.756 | 46.587 | 81.641 | 125 | 15.10 | 3.95 |
| F | 2 | 2.254 | 30.309 | 47.083 | 81.889 | 133 | 16.06 | 4.19 |
| F | 2 | 2.254 | 30.309 | 47.083 | 81.889 | 133 | 16.06 | 4.19 |
| F | 1 | 2.335 | 25.329 | 44.621 | 80.569 | 92 | 11.30 | 2.91 |
| F | 1 | 2.335 | 25.329 | 44.621 | 80.569 | 92 | 11.30 | 2.91 |
| F | 1 | 1.900 | 28.491 | 47.924 | 82.493 | 153 | 17.69 | 4.77 |
| F | 1 | 1.928 | 30.071 | 48.405 | 82.738 | 160 | 18.62 | 5.01 |
| F | 2 | 1.942 | 29.975 | 47.748 | 82.315 | 147 | 17.35 | 4.60 |
| F | 1 | 2.299 | 23.485 | 43.733 | 80.096 | 77 | 9.59 | 2.46 |
| F | 2 | 1.942 | 29.975 | 47.748 | 82.315 | 147 | 17.35 | 4.60 |
| F | 1 | 1.900 | 28.490 | 47.924 | 82.493 | 153 | 17.69 | 4.77 |
| F | 1 | 2.300 | 25.845 | 44.849 | 80.691 | 95 | 11.74 | 3.03 |
| F | 1 | 2.300 | 25.845 | 44.849 | 80.691 | 95 | 11.74 | 3.03 |
| F | 1 | 1.928 | 30.071 | 48.406 | 82.738 | 160 | 18.62 | 5.01 |
| F | 1 | 2.299 | 23.485 | 43.733 | 80.096 | 77 | 9.59 | 2.46 |
| Dy | 1 | 2.187 | 13.474 | 40.662 | 78.515 | 249 | 0.45 | 0.11 |
| Dy | 1 | 2.187 | 13.474 | 40.662 | 78.515 | 249 | 0.45 | 0.11 |
| Dy | 1 | 2.254 | 14.314 | 40.891 | 78.632 | 279 | 0.50 | 0.13 |
| Dy | 1 | 2.254 | 14.314 | 40.891 | 78.632 | 279 | 0.50 | 0.13 |
| Dy | 1 | 2.204 | 14.052 | 40.834 | 78.603 | 272 | 0.49 | 0.12 |
| Dy | 1 | 2.204 | 14.052 | 40.834 | 78.603 | 272 | 0.49 | 0.12 |
| Au | 1 | 1.900 | 14.295 | 42.198 | 79.386 | 586 | 0.67 | 0.18 |
| Au | 1 | 1.900 | 14.294 | 42.198 | 79.386 | 586 | 0.67 | 0.18 |
| Au | 1 | 2.299 | 8.480 | 39.536 | 77.938 | 119 | 0.15 | 0.04 |
| Au | 1 | 2.736 | 7.993 | 39.445 | 77.891 | 105 | 0.13 | 0.03 |
| Au | 2 | 2.680 | 8.759 | 39.583 | 77.961 | 127 | 0.16 | 0.04 |
| Au | 1 | 2.299 | 8.479 | 39.536 | 77.938 | 119 | 0.15 | 0.04 |
| Au | 1 | 2.736 | 7.994 | 39.445 | 77.891 | 105 | 0.13 | 0.03 |

## Limits

The motion is harmonic, so the peaks are symmetric. These values have no error bar of their own. With the force constants interpolated between the supercell's own wave vectors, S1 has imaginary modes down to 0.43i THz, which are left out of any sum that meets them. At q = (1/2, 0, 1/2) in the conventional cell's reciprocal axes, interpolation gives 0.43i THz, and a supercell that holds that wave vector gives 0.45i THz. So the structure may distort when cold, and values that hang on the lowest modes are unsure. No separate long-range electric term is added to the phonons, so the splitting of longitudinal from transverse optical modes is missing at Γ and rough near it. Neutrons are strongly absorbed by natural Dy, and that absorption is left out.
